# The search for the structures of Bi3SbW3I32 (part 2 of 2)

The nominal charges in Bi3SbW3I32 are Bi +3, Sb +5, W +6 and I -1. A search relaxed 36049 starts, in cells of up to 39 atoms, and found 4190 distinct states, numbered from the lowest. These energies come from a learned interatomic potential, not from DFT, and are for static structures at zero pressure. They are in meV per atom above the lowest state. A structure is given by its space group, its conventional cell in Å and degrees, and one atom of each site, with its Wyckoff position and fractional coordinates. Wave vectors and meshes refer to the primitive cell that was calculated, which isn't always the one printed. An atom's neighbours are those within 1.2 times the distance of its nearest, with each distance scaled by the two atoms' covalent radii, and any within the sum of those radii.

## The low-lying structures

S20, with 39 atoms in the cell that was calculated:
P1; a 7.518, b 14.178, c 17.124, α 109.7, β 91.6, γ 104.7
Bi 0.607 0.490 0.535
Bi 0.382 0.797 0.972
Bi 0.861 0.791 0.842
Sb 0.088 0.461 0.389
W 0.768 0.304 0.866
W 0.852 0.139 0.824
W 0.097 0.305 0.861
I 0.444 0.646 0.816
I 0.252 0.912 0.856
I 0.145 0.879 0.582
I 0.133 0.170 0.941
I 0.385 0.336 0.375
I 0.094 0.158 0.708
I 0.857 0.913 0.507
I 0.489 0.415 0.896
I 0.710 0.538 0.184
I 0.302 0.652 0.294
I 0.967 0.682 0.958
I 0.790 0.882 0.222
I 0.399 0.374 0.135
I 0.774 0.948 0.007
I 0.445 0.147 0.505
I 0.012 0.433 0.007
I 0.057 0.748 0.256
I 0.470 0.686 0.079
I 0.921 0.352 0.489
I 0.021 0.063 0.332
I 0.588 0.152 0.718
I 0.417 0.369 0.635
I 0.929 0.634 0.686
I 0.847 0.598 0.422
I 0.969 0.412 0.774
I 0.639 0.175 0.953
I 0.900 0.315 0.239
I 0.376 0.144 0.145
I 0.325 0.952 0.156
I 0.493 0.959 0.410
I 0.389 0.637 0.563
I 0.725 0.916 0.747
Bi has 6 I at 2.90–3.37 Å; Sb has 4 I at 2.75–3.15 Å; W has 5 I at 2.73–2.90 Å; I–I contacts of 2.71–2.74 Å; W–W contacts of 2.46–2.47 Å.
Volume 42.29 Å³/atom. Energy +2.1 meV/atom.
By those neighbours, the Bi polyhedra share corners and edges with one another and form chains; no two Sb share an anion; the W polyhedra share corners and edges with one another and form chains. All the bonds between cations and anions together form isolated groups and chains.

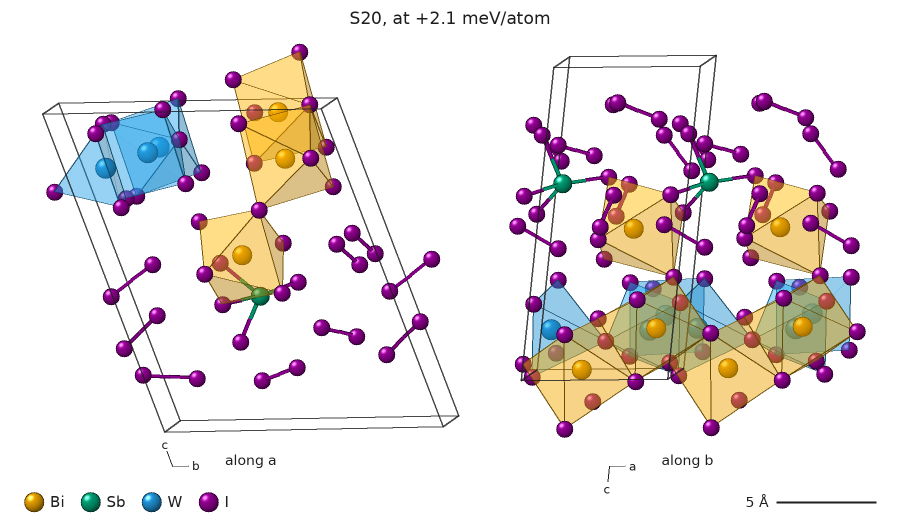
S20, at +2.1 meV/atom, seen along a (left) and along b (right), with its conventional cell outlined. Polyhedra are drawn round Bi and W.

S21, with 39 atoms in the cell that was calculated:
P1; a 11.530, b 11.607, c 14.335, α 67.6, β 80.5, γ 60.3
Bi 0.181 0.425 0.989
Bi 0.294 0.008 0.980
Bi 0.485 0.555 0.989
Sb 0.754 0.750 0.963
W 0.347 0.985 0.478
W 0.020 0.664 0.452
W 0.671 0.310 0.491
I 0.818 0.135 0.837
I 0.565 0.940 0.361
I 0.560 0.012 0.836
I 0.895 0.273 0.388
I 0.076 0.006 0.105
I 0.234 0.262 0.354
I 0.262 0.883 0.848
I 0.136 0.308 0.837
I 0.467 0.363 0.614
I 0.517 0.708 0.123
I 0.670 0.276 0.113
I 0.376 0.138 0.110
I 0.552 0.285 0.369
I 0.968 0.727 0.829
I 0.822 0.917 0.038
I 0.700 0.597 0.851
I 0.223 0.566 0.108
I 0.419 0.457 0.850
I 0.949 0.426 0.112
I 0.238 0.630 0.341
I 0.912 0.634 0.316
I 0.131 0.036 0.588
I 0.465 0.717 0.601
I 0.798 0.343 0.641
I 0.810 0.706 0.573
I 0.793 0.039 0.599
I 0.454 0.049 0.590
I 0.136 0.702 0.581
I 0.594 0.585 0.402
I 0.899 0.946 0.350
I 0.246 0.932 0.355
I 0.126 0.390 0.555
Bi has 5 or 6 I at 2.83–3.37 Å (uncounted ones from 3.41); Sb has 6 I at 2.82–3.38 Å; W has 6 I at 2.56–3.03 Å; I–I contacts of 2.88–3.01 Å.
Volume 39.48 Å³/atom. Energy +2.4 meV/atom.

S22, with 39 atoms in the cell that was calculated:
P1; a 10.410, b 12.396, c 13.579, α 81.4, β 70.2, γ 80.0
Bi 0.577 0.362 0.263
Bi 0.883 0.581 0.232
Bi 0.364 0.489 0.003
Sb 0.956 0.974 0.469
W 0.408 0.199 0.814
W 0.428 0.030 0.696
W 0.278 0.016 0.904
I 0.566 0.208 0.607
I 0.546 0.627 0.862
I 0.073 0.393 0.256
I 0.005 0.980 0.025
I 0.793 0.427 0.076
I 0.551 0.785 0.276
I 0.392 0.573 0.189
I 0.730 0.781 0.025
I 0.940 0.443 0.757
I 0.281 0.319 0.485
I 0.230 0.542 0.493
I 0.460 0.233 0.167
I 0.180 0.169 0.770
I 0.114 0.638 0.005
I 0.670 0.968 0.281
I 0.272 0.860 0.781
I 0.814 0.121 0.944
I 0.108 0.804 0.556
I 0.303 0.865 0.065
I 0.178 0.050 0.313
I 0.973 0.723 0.335
I 0.352 0.045 0.520
I 0.827 0.468 0.600
I 0.930 0.110 0.619
I 0.666 0.498 0.424
I 0.640 0.876 0.603
I 0.886 0.787 0.817
I 0.240 0.188 0.022
I 0.611 0.287 0.857
I 0.784 0.171 0.306
I 0.312 0.422 0.791
I 0.558 0.002 0.848
Bi has 4 or 5 I at 2.81–3.39 Å; Sb has 3 I at 2.74–2.78 Å; W has 6 I at 2.71–2.83 Å; I–I contacts of 2.72–3.09 Å; W–W contacts of 2.72–2.76 Å.
Volume 41.44 Å³/atom. Energy +2.5 meV/atom.

S23, with 39 atoms in the cell that was calculated:
P1; a 11.575, b 11.632, c 14.261, α 86.1, β 69.1, γ 60.3
Bi 0.411 0.377 0.963
Bi 0.538 0.951 0.959
Bi 0.206 0.837 0.993
Sb 0.951 0.646 0.968
W 0.716 0.491 0.461
W 0.340 0.167 0.496
W 0.024 0.829 0.466
I 0.046 0.096 0.915
I 0.632 0.385 0.323
I 0.980 0.461 0.836
I 0.998 0.681 0.350
I 0.929 0.870 0.126
I 0.980 0.331 0.337
I 0.832 0.889 0.837
I 0.262 0.605 0.835
I 0.057 0.961 0.595
I 0.657 0.720 0.090
I 0.241 0.994 0.126
I 0.063 0.459 0.096
I 0.947 0.030 0.360
I 0.694 0.318 0.838
I 0.837 0.254 0.124
I 0.526 0.761 0.836
I 0.499 0.174 0.105
I 0.402 0.164 0.840
I 0.367 0.588 0.103
I 0.309 0.029 0.367
I 0.278 0.363 0.378
I 0.779 0.591 0.578
I 0.430 0.621 0.555
I 0.077 0.633 0.587
I 0.366 0.315 0.610
I 0.743 0.941 0.589
I 0.718 0.293 0.566
I 0.396 0.970 0.612
I 0.297 0.729 0.351
I 0.616 0.044 0.377
I 0.680 0.685 0.346
I 0.060 0.268 0.608
Bi has 5 or 6 I at 2.86–3.30 Å; Sb has 5 I at 2.76–3.27 Å; W has 6 I at 2.56–3.04 Å; I–I contacts of 2.86–3.05 Å.
Volume 39.61 Å³/atom. Energy +2.6 meV/atom.

S24, with 39 atoms in the cell that was calculated:
P1; a 11.597, b 11.601, c 13.362, α 83.3, β 83.1, γ 60.1
Bi 0.781 0.844 0.006
Bi 0.651 0.543 0.016
Bi 0.466 0.272 0.040
Sb 0.196 0.733 0.023
W 0.831 0.882 0.534
W 0.167 0.236 0.529
W 0.501 0.557 0.516
I 0.155 0.172 0.177
I 0.596 0.997 0.638
I 0.364 0.752 0.153
I 0.269 0.656 0.635
I 0.876 0.382 0.887
I 0.940 0.963 0.651
I 0.670 0.308 0.154
I 0.810 0.594 0.150
I 0.730 0.444 0.405
I 0.447 0.519 0.889
I 0.257 0.220 0.966
I 0.594 0.810 0.890
I 0.587 0.326 0.636
I 0.955 0.889 0.148
I 0.167 0.947 0.893
I 0.246 0.458 0.172
I 0.715 0.101 0.883
I 0.554 0.015 0.167
I 0.029 0.671 0.882
I 0.931 0.292 0.623
I 0.264 0.992 0.621
I 0.064 0.775 0.418
I 0.737 0.789 0.402
I 0.420 0.786 0.408
I 0.389 0.148 0.411
I 0.392 0.471 0.401
I 0.743 0.105 0.408
I 0.050 0.454 0.411
I 0.597 0.642 0.647
I 0.239 0.334 0.658
I 0.903 0.655 0.644
I 0.080 0.119 0.383
Bi has 5 or 6 I at 2.85–3.24 Å; Sb has 5 I at 2.76–3.23 Å; W has 6 I at 2.59–3.02 Å; I–I contacts of 2.87–3.03 Å.
Volume 39.60 Å³/atom. Energy +2.6 meV/atom.

S25, with 39 atoms in the cell that was calculated:
P1; a 11.290, b 11.340, c 14.288, α 100.3, β 90.3, γ 118.8
Bi 0.699 0.627 0.981
Bi 0.518 0.906 0.998
Bi 0.243 0.445 0.978
Sb 0.831 0.324 0.999
W 0.107 0.287 0.460
W 0.445 0.969 0.528
W 0.624 0.458 0.460
I 0.148 0.000 0.886
I 0.066 0.446 0.609
I 0.442 0.404 0.852
I 0.493 0.460 0.309
I 0.941 0.849 0.133
I 0.059 0.112 0.577
I 0.725 0.820 0.861
I 0.881 0.541 0.877
I 0.067 0.818 0.714
I 0.506 0.687 0.120
I 0.365 0.980 0.130
I 0.667 0.406 0.114
I 0.837 0.802 0.316
I 0.001 0.252 0.842
I 0.225 0.235 0.080
I 0.280 0.684 0.866
I 0.807 0.131 0.117
I 0.570 0.102 0.868
I 0.079 0.538 0.122
I 0.191 0.853 0.441
I 0.520 0.182 0.405
I 0.184 0.147 0.333
I 0.195 0.497 0.372
I 0.712 0.469 0.634
I 0.707 0.114 0.601
I 0.738 0.746 0.504
I 0.390 0.429 0.556
I 0.394 0.778 0.620
I 0.847 0.493 0.384
I 0.509 0.857 0.370
I 0.859 0.167 0.384
I 0.390 0.131 0.650
Bi has 5 or 6 I at 2.85–3.28 Å; Sb has 6 I at 2.85–3.21 Å; W has 6 I at 2.57–3.03 Å; I–I contacts of 2.74–2.97 Å.
Volume 40.20 Å³/atom. Energy +2.6 meV/atom.

S26, with 39 atoms in the cell that was calculated:
P1; a 7.552, b 14.280, c 16.672, α 106.3, β 95.7, γ 103.0
Bi 0.132 0.476 0.403
Bi 0.390 0.804 0.989
Bi 0.843 0.789 0.850
Sb 0.666 0.505 0.545
W 0.769 0.304 0.856
W 0.845 0.141 0.815
W 0.095 0.299 0.859
I 0.956 0.659 0.694
I 0.783 0.939 0.014
I 0.934 0.868 0.569
I 0.123 0.162 0.942
I 0.442 0.352 0.387
I 0.090 0.160 0.705
I 0.677 0.005 0.474
I 0.482 0.406 0.886
I 0.056 0.962 0.334
I 0.372 0.604 0.286
I 0.256 0.919 0.882
I 0.779 0.801 0.203
I 0.476 0.357 0.136
I 0.983 0.675 0.960
I 0.273 0.904 0.525
I 0.013 0.417 0.006
I 0.109 0.685 0.229
I 0.512 0.644 0.070
I 0.973 0.378 0.520
I 0.981 0.129 0.288
I 0.592 0.169 0.700
I 0.488 0.403 0.644
I 0.695 0.925 0.752
I 0.868 0.598 0.403
I 0.976 0.418 0.772
I 0.633 0.169 0.940
I 0.928 0.309 0.243
I 0.417 0.162 0.144
I 0.349 0.936 0.154
I 0.528 0.147 0.436
I 0.436 0.644 0.555
I 0.459 0.659 0.816
Bi has 6 I at 2.91–3.42 Å; Sb has 5 I at 2.76–3.24 Å; W has 5 I at 2.74–2.90 Å; I–I contacts of 2.71–3.20 Å; W–W contacts of 2.45–2.47 Å.
Volume 42.45 Å³/atom. Energy +2.7 meV/atom.

S27, with 39 atoms in the cell that was calculated:
P1; a 11.606, b 11.661, c 13.485, α 81.4, β 78.0, γ 60.2
Bi 0.640 0.768 0.008
Bi 0.523 0.461 0.022
Bi 0.330 0.191 0.045
Sb 0.064 0.645 0.016
W 0.290 0.177 0.518
W 0.620 0.508 0.545
W 0.983 0.823 0.511
I 0.000 0.084 0.175
I 0.358 0.961 0.648
I 0.093 0.379 0.175
I 0.080 0.616 0.631
I 0.065 0.843 0.876
I 0.048 0.289 0.649
I 0.211 0.670 0.148
I 0.812 0.820 0.133
I 0.855 0.068 0.372
I 0.337 0.428 0.890
I 0.772 0.297 0.902
I 0.892 0.587 0.883
I 0.016 0.977 0.616
I 0.405 0.945 0.180
I 0.145 0.123 0.968
I 0.523 0.234 0.160
I 0.466 0.731 0.893
I 0.653 0.526 0.159
I 0.590 0.019 0.882
I 0.679 0.289 0.656
I 0.728 0.595 0.648
I 0.223 0.401 0.407
I 0.524 0.054 0.405
I 0.907 0.714 0.398
I 0.547 0.734 0.415
I 0.207 0.775 0.389
I 0.173 0.104 0.412
I 0.515 0.428 0.423
I 0.727 0.940 0.607
I 0.378 0.641 0.654
I 0.381 0.268 0.642
I 0.851 0.406 0.414
Bi has 5 or 6 I at 2.85–3.26 Å; Sb has 5 I at 2.77–3.29 Å; W has 6 I at 2.57–3.03 Å; I–I contacts of 2.87–3.04 Å.
Volume 39.67 Å³/atom. Energy +2.8 meV/atom.

S28, with 39 atoms in the cell that was calculated:
P1; a 7.528, b 14.419, c 16.488, α 106.9, β 93.4, γ 103.9
Bi 0.131 0.450 0.385
Bi 0.664 0.500 0.534
Bi 0.842 0.800 0.843
Sb 0.372 0.813 0.977
W 0.776 0.314 0.858
W 0.856 0.153 0.815
W 0.103 0.311 0.858
I 0.955 0.665 0.684
I 0.761 0.943 0.010
I 0.836 0.812 0.523
I 0.129 0.175 0.942
I 0.433 0.328 0.384
I 0.104 0.174 0.701
I 0.646 0.990 0.485
I 0.493 0.418 0.890
I 0.038 0.931 0.337
I 0.345 0.555 0.245
I 0.250 0.929 0.873
I 0.755 0.795 0.199
I 0.490 0.355 0.142
I 0.974 0.684 0.953
I 0.204 0.896 0.551
I 0.012 0.427 0.007
I 0.260 0.736 0.294
I 0.470 0.666 0.060
I 0.961 0.372 0.516
I 0.979 0.102 0.289
I 0.605 0.180 0.701
I 0.481 0.409 0.649
I 0.717 0.939 0.749
I 0.855 0.557 0.367
I 0.987 0.429 0.771
I 0.636 0.179 0.942
I 0.922 0.267 0.233
I 0.395 0.154 0.140
I 0.311 0.937 0.142
I 0.506 0.131 0.445
I 0.404 0.633 0.528
I 0.449 0.671 0.809
Bi has 6 I at 2.84–3.40 Å; Sb has 6 I at 2.92–3.12 Å; W has 5 I at 2.74–2.90 Å; I–I contacts of 2.69–3.04 Å; W–W contacts of 2.45–2.47 Å.
Volume 42.21 Å³/atom. Energy +2.8 meV/atom.

S29, with 39 atoms in the cell that was calculated:
P1; a 7.604, b 14.175, c 16.855, α 108.5, β 95.3, γ 102.6
Bi 0.111 0.487 0.399
Bi 0.632 0.502 0.540
Bi 0.835 0.785 0.855
Sb 0.390 0.814 0.996
W 0.761 0.301 0.851
W 0.843 0.137 0.808
W 0.085 0.299 0.853
I 0.461 0.657 0.819
I 0.265 0.918 0.895
I 0.069 0.863 0.617
I 0.122 0.161 0.934
I 0.414 0.360 0.376
I 0.083 0.157 0.698
I 0.787 0.914 0.500
I 0.471 0.405 0.881
I 0.061 0.002 0.335
I 0.383 0.630 0.306
I 0.991 0.682 0.966
I 0.788 0.809 0.203
I 0.468 0.374 0.128
I 0.765 0.946 0.019
I 0.290 0.908 0.507
I 0.002 0.421 0.001
I 0.117 0.701 0.241
I 0.537 0.642 0.079
I 0.929 0.369 0.498
I 0.968 0.149 0.272
I 0.586 0.159 0.694
I 0.451 0.382 0.631
I 0.945 0.647 0.703
I 0.843 0.612 0.410
I 0.960 0.414 0.767
I 0.632 0.168 0.933
I 0.930 0.334 0.225
I 0.412 0.182 0.138
I 0.340 0.947 0.151
I 0.564 0.970 0.394
I 0.389 0.647 0.564
I 0.710 0.916 0.747
Bi has 6 I at 2.86–3.41 Å; Sb has 5 I at 2.81–3.29 Å; W has 5 I at 2.74–2.91 Å; I–I contacts of 2.73–3.12 Å; W–W contacts of 2.45–2.47 Å.
Volume 42.45 Å³/atom. Energy +2.8 meV/atom.

S30, with 39 atoms in the cell that was calculated:
P1; a 11.458, b 11.561, c 13.707, α 100.7, β 93.3, γ 119.2
Bi 0.386 0.645 0.008
Bi 0.520 0.086 0.044
Bi 0.700 0.532 0.017
Sb 0.960 0.342 0.006
W 0.664 0.498 0.520
W 0.338 0.835 0.536
W 0.986 0.161 0.503
I 0.130 0.026 0.151
I 0.597 0.652 0.644
I 0.946 0.603 0.152
I 0.911 0.297 0.630
I 0.959 0.135 0.866
I 0.915 0.635 0.631
I 0.805 0.160 0.141
I 0.209 0.426 0.135
I 0.051 0.992 0.355
I 0.667 0.254 0.885
I 0.219 0.011 0.961
I 0.112 0.557 0.889
I 0.925 0.960 0.596
I 0.662 0.747 0.146
I 0.526 0.843 0.886
I 0.533 0.330 0.168
I 0.836 0.697 0.884
I 0.397 0.889 0.174
I 0.408 0.425 0.877
I 0.269 0.971 0.684
I 0.259 0.635 0.636
I 0.737 0.337 0.404
I 0.414 0.354 0.409
I 0.076 0.337 0.388
I 0.417 0.697 0.402
I 0.740 0.016 0.390
I 0.739 0.661 0.395
I 0.402 0.029 0.440
I 0.236 0.276 0.605
I 0.591 0.969 0.643
I 0.584 0.322 0.642
I 0.088 0.696 0.428
Bi has 6 I at 2.85–3.37 Å; Sb has 5 I at 2.78–3.24 Å; W has 6 I at 2.59–2.93 Å; I–I contacts of 2.87–3.02 Å.
Volume 39.32 Å³/atom. Energy +2.8 meV/atom.

S31, with 39 atoms in the cell that was calculated:
P1; a 11.454, b 11.554, c 13.712, α 100.6, β 93.6, γ 119.2
Bi 0.963 0.344 0.008
Bi 0.517 0.084 0.046
Bi 0.697 0.533 0.018
Sb 0.387 0.648 0.009
W 0.666 0.501 0.521
W 0.340 0.838 0.537
W 0.988 0.163 0.503
I 0.130 0.028 0.153
I 0.600 0.656 0.644
I 0.944 0.603 0.152
I 0.915 0.300 0.631
I 0.959 0.131 0.860
I 0.918 0.639 0.633
I 0.803 0.159 0.144
I 0.222 0.435 0.139
I 0.054 0.995 0.356
I 0.665 0.255 0.887
I 0.219 0.012 0.961
I 0.122 0.569 0.891
I 0.928 0.962 0.596
I 0.658 0.747 0.146
I 0.525 0.840 0.890
I 0.533 0.329 0.170
I 0.835 0.695 0.885
I 0.395 0.887 0.175
I 0.405 0.434 0.878
I 0.271 0.974 0.684
I 0.262 0.638 0.637
I 0.740 0.341 0.407
I 0.416 0.357 0.410
I 0.078 0.340 0.389
I 0.421 0.701 0.405
I 0.741 0.019 0.390
I 0.741 0.664 0.395
I 0.405 0.032 0.441
I 0.238 0.279 0.606
I 0.594 0.973 0.646
I 0.587 0.325 0.644
I 0.091 0.699 0.428
Bi has 6 I at 2.84–3.38 Å; Sb has 6 I at 2.87–3.21 Å; W has 6 I at 2.59–2.93 Å; I–I contacts of 2.88–3.01 Å.
Volume 39.31 Å³/atom. Energy +2.9 meV/atom.

S32, with 39 atoms in the cell that was calculated:
P1; a 7.549, b 14.262, c 17.041, α 109.5, β 94.5, γ 102.4
Bi 0.136 0.498 0.400
Bi 0.395 0.813 0.990
Bi 0.852 0.790 0.852
Sb 0.662 0.514 0.533
W 0.775 0.301 0.853
W 0.861 0.137 0.810
W 0.100 0.299 0.848
I 0.473 0.656 0.815
I 0.270 0.917 0.882
I 0.165 0.864 0.632
I 0.152 0.167 0.929
I 0.446 0.379 0.371
I 0.086 0.151 0.692
I 0.513 0.178 0.483
I 0.486 0.407 0.877
I 0.058 0.997 0.335
I 0.392 0.639 0.301
I 0.994 0.680 0.960
I 0.786 0.820 0.204
I 0.487 0.378 0.127
I 0.785 0.950 0.016
I 0.341 0.906 0.510
I 0.025 0.425 0.998
I 0.121 0.709 0.241
I 0.526 0.654 0.075
I 0.967 0.383 0.498
I 0.984 0.153 0.281
I 0.587 0.153 0.703
I 0.476 0.389 0.618
I 0.949 0.644 0.697
I 0.868 0.630 0.420
I 0.962 0.409 0.763
I 0.661 0.173 0.940
I 0.943 0.335 0.234
I 0.421 0.185 0.136
I 0.335 0.957 0.147
I 0.570 0.995 0.382
I 0.427 0.651 0.566
I 0.737 0.917 0.747
Bi has 6 I at 2.90–3.43 Å; Sb has 6 I at 2.86–3.24 Å; W has 5 I at 2.73–2.90 Å; I–I contacts of 2.71–3.21 Å; W–W contacts of 2.45–2.47 Å.
Volume 42.74 Å³/atom. Energy +2.9 meV/atom.

S33, with 39 atoms in the cell that was calculated:
P1; a 7.545, b 14.297, c 16.774, α 106.3, β 94.5, γ 105.1
Bi 0.846 0.462 0.326
Bi 0.376 0.800 0.997
Bi 0.843 0.800 0.861
Sb 0.647 0.531 0.552
W 0.803 0.303 0.856
W 0.882 0.142 0.812
W 0.131 0.305 0.855
I 0.449 0.661 0.825
I 0.261 0.915 0.882
I 0.209 0.879 0.638
I 0.165 0.166 0.935
I 0.405 0.407 0.628
I 0.123 0.168 0.699
I 0.472 0.209 0.491
I 0.526 0.411 0.885
I 0.027 0.966 0.358
I 0.280 0.570 0.281
I 0.971 0.674 0.966
I 0.763 0.818 0.224
I 0.552 0.359 0.121
I 0.788 0.943 0.019
I 0.399 0.928 0.519
I 0.049 0.418 0.003
I 0.067 0.674 0.225
I 0.493 0.654 0.079
I 0.980 0.389 0.452
I 0.015 0.131 0.266
I 0.621 0.167 0.703
I 0.928 0.646 0.699
I 0.902 0.662 0.444
I 0.459 0.404 0.357
I 0.007 0.422 0.771
I 0.666 0.163 0.936
I 0.001 0.270 0.182
I 0.451 0.163 0.138
I 0.329 0.946 0.155
I 0.608 0.063 0.398
I 0.440 0.663 0.567
I 0.754 0.924 0.747
Bi has 3 or 6 I at 2.83–3.21 Å; Sb has 4 I at 2.71–3.25 Å (uncounted ones from 3.32); W has 5 I at 2.73–2.90 Å; I–I contacts of 2.71–3.18 Å; W–W contacts of 2.45–2.47 Å.
Volume 42.41 Å³/atom. Energy +3.0 meV/atom.

S34, with 39 atoms in the cell that was calculated:
P1; a 7.553, b 14.379, c 16.759, α 106.9, β 94.7, γ 104.0
Bi 0.668 0.505 0.548
Bi 0.387 0.806 0.988
Bi 0.846 0.792 0.850
Sb 0.140 0.470 0.402
W 0.780 0.305 0.858
W 0.853 0.142 0.817
W 0.105 0.300 0.858
I 0.969 0.665 0.695
I 0.786 0.940 0.015
I 0.907 0.857 0.553
I 0.132 0.165 0.942
I 0.441 0.344 0.386
I 0.096 0.158 0.704
I 0.666 0.006 0.475
I 0.496 0.408 0.888
I 0.050 0.961 0.335
I 0.329 0.586 0.267
I 0.261 0.923 0.884
I 0.769 0.802 0.202
I 0.482 0.356 0.139
I 0.979 0.675 0.957
I 0.260 0.907 0.524
I 0.026 0.420 0.005
I 0.082 0.680 0.223
I 0.504 0.649 0.067
I 0.989 0.381 0.519
I 0.974 0.127 0.294
I 0.599 0.168 0.703
I 0.486 0.399 0.651
I 0.703 0.926 0.756
I 0.894 0.590 0.406
I 0.989 0.417 0.771
I 0.643 0.173 0.943
I 0.917 0.308 0.255
I 0.414 0.160 0.143
I 0.342 0.936 0.153
I 0.527 0.150 0.437
I 0.436 0.646 0.552
I 0.459 0.659 0.816
Bi has 6 I at 2.84–3.37 Å; Sb has 5 I at 2.81–3.22 Å; W has 5 I at 2.74–2.90 Å; I–I contacts of 2.72–3.18 Å; W–W contacts of 2.45–2.47 Å.
Volume 42.73 Å³/atom. Energy +3.0 meV/atom.

S35, with 39 atoms in the cell that was calculated:
P1; a 7.474, b 13.889, c 17.490, α 67.6, β 86.0, γ 85.4
Bi 0.068 0.069 0.429
Bi 0.298 0.820 0.993
Bi 0.803 0.943 0.857
Sb 0.574 0.893 0.541
W 0.760 0.450 0.855
W 0.951 0.320 0.819
W 0.089 0.448 0.858
I 0.672 0.727 0.960
I 0.182 0.823 0.837
I 0.357 0.255 0.591
I 0.183 0.241 0.946
I 0.453 0.939 0.383
I 0.212 0.432 0.711
I 0.096 0.553 0.438
I 0.408 0.534 0.886
I 0.342 0.709 0.283
I 0.221 0.270 0.365
I 0.157 0.619 0.095
I 0.543 0.494 0.178
I 0.437 0.278 0.138
I 0.458 0.045 0.883
I 0.521 0.430 0.496
I 0.896 0.446 0.999
I 0.852 0.391 0.253
I 0.561 0.823 0.153
I 0.920 0.816 0.511
I 0.979 0.942 0.253
I 0.709 0.438 0.704
I 0.422 0.702 0.615
I 0.686 0.929 0.707
I 0.719 0.144 0.468
I 0.914 0.637 0.768
I 0.686 0.245 0.938
I 0.912 0.145 0.232
I 0.451 0.081 0.143
I 0.959 0.946 0.023
I 0.774 0.640 0.376
I 0.196 0.006 0.595
I 0.984 0.155 0.757
Bi has 3 to 6 I at 2.86–3.25 Å; Sb has 4 I at 2.76–3.30 Å (uncounted ones from 3.37); W has 5 I at 2.73–2.89 Å; I–I contacts of 2.70–2.75 Å; W–W contacts of 2.46 Å.
Volume 42.86 Å³/atom. Energy +3.1 meV/atom.
By those neighbours, the Bi polyhedra share edges with one another and form isolated groups and chains; no two Sb share an anion; the W polyhedra share corners and edges with one another and form chains. All the bonds between cations and anions together form isolated groups and chains.

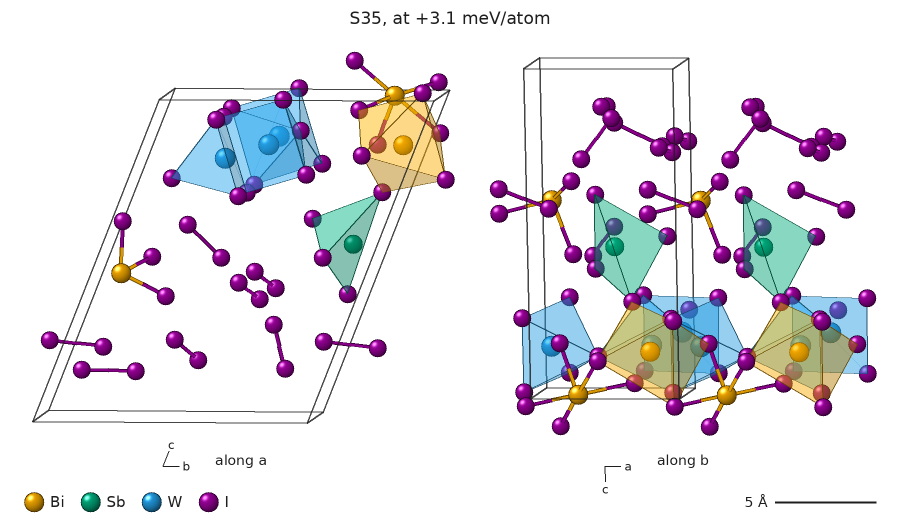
S35, at +3.1 meV/atom, seen along a (left) and along b (right), with its conventional cell outlined. Polyhedra are drawn round Bi, Sb and W where four to nine neighbours enclose it.

S36, with 39 atoms in the cell that was calculated:
P1; a 11.289, b 11.340, c 14.273, α 100.3, β 90.0, γ 118.7
Bi 0.827 0.305 0.994
Bi 0.692 0.610 0.977
Bi 0.509 0.886 0.992
Sb 0.242 0.431 0.977
W 0.099 0.276 0.456
W 0.437 0.958 0.522
W 0.615 0.448 0.458
I 0.142 0.978 0.877
I 0.056 0.433 0.606
I 0.436 0.387 0.851
I 0.486 0.451 0.306
I 0.938 0.830 0.130
I 0.050 0.098 0.571
I 0.717 0.802 0.855
I 0.878 0.529 0.872
I 0.056 0.801 0.705
I 0.501 0.672 0.115
I 0.356 0.964 0.122
I 0.659 0.393 0.111
I 0.831 0.791 0.312
I 0.012 0.244 0.841
I 0.221 0.227 0.075
I 0.275 0.666 0.859
I 0.798 0.104 0.113
I 0.564 0.083 0.860
I 0.084 0.524 0.117
I 0.184 0.843 0.435
I 0.512 0.172 0.400
I 0.177 0.138 0.328
I 0.189 0.489 0.371
I 0.701 0.456 0.632
I 0.698 0.102 0.596
I 0.728 0.735 0.501
I 0.380 0.416 0.553
I 0.385 0.765 0.613
I 0.841 0.484 0.384
I 0.503 0.848 0.363
I 0.852 0.159 0.380
I 0.380 0.118 0.645
Bi has 5 or 6 I at 2.85–3.27 Å; Sb has 6 I at 2.82–3.27 Å; W has 6 I at 2.57–3.03 Å; I–I contacts of 2.72–2.99 Å.
Volume 40.23 Å³/atom. Energy +3.1 meV/atom.

S37, with 39 atoms in the cell that was calculated:
P1; a 11.249, b 11.405, c 14.199, α 86.9, β 79.3, γ 61.4
Bi 0.708 0.799 0.992
Bi 0.386 0.676 0.986
Bi 0.581 0.219 0.973
Sb 0.128 0.480 0.985
W 0.703 0.118 0.452
W 0.009 0.470 0.517
W 0.495 0.626 0.500
I 0.026 0.130 0.864
I 0.558 0.064 0.605
I 0.608 0.442 0.854
I 0.482 0.544 0.337
I 0.140 0.906 0.128
I 0.905 0.049 0.552
I 0.195 0.713 0.860
I 0.456 0.879 0.888
I 0.201 0.056 0.691
I 0.346 0.457 0.117
I 0.062 0.317 0.110
I 0.626 0.620 0.108
I 0.270 0.904 0.283
I 0.767 0.989 0.833
I 0.800 0.194 0.065
I 0.336 0.268 0.853
I 0.916 0.737 0.116
I 0.931 0.543 0.860
I 0.514 0.042 0.124
I 0.118 0.249 0.405
I 0.569 0.380 0.574
I 0.820 0.228 0.327
I 0.474 0.239 0.375
I 0.545 0.703 0.653
I 0.876 0.714 0.600
I 0.424 0.886 0.436
I 0.232 0.711 0.569
I 0.216 0.392 0.602
I 0.771 0.561 0.412
I 0.109 0.574 0.366
I 0.796 0.894 0.363
I 0.878 0.377 0.641
Bi has 6 I at 2.90–3.31 Å; Sb has 5 I at 2.75–3.25 Å; W has 5 or 6 I at 2.56–3.02 Å (uncounted ones from 3.08); I–I contacts of 2.74–2.97 Å.
Volume 40.27 Å³/atom. Energy +3.1 meV/atom.

S38, with 39 atoms in the cell that was calculated:
P1; a 11.283, b 11.365, c 14.012, α 87.9, β 83.2, γ 61.2
Bi 0.589 0.787 0.998
Bi 0.273 0.660 0.988
Bi 0.466 0.205 0.972
Sb 0.006 0.477 0.984
W 0.501 0.161 0.435
W 0.838 0.491 0.513
W 0.320 0.672 0.495
I 0.903 0.121 0.853
I 0.587 0.928 0.352
I 0.487 0.431 0.856
I 0.278 0.601 0.331
I 0.087 0.908 0.133
I 0.596 0.276 0.307
I 0.074 0.704 0.857
I 0.325 0.872 0.892
I 0.060 0.066 0.679
I 0.232 0.443 0.116
I 0.943 0.318 0.109
I 0.519 0.609 0.119
I 0.932 0.949 0.319
I 0.631 0.979 0.832
I 0.709 0.157 0.056
I 0.204 0.265 0.854
I 0.811 0.746 0.111
I 0.796 0.543 0.858
I 0.395 0.035 0.122
I 0.929 0.272 0.400
I 0.589 0.589 0.407
I 0.407 0.401 0.556
I 0.411 0.090 0.601
I 0.394 0.700 0.659
I 0.705 0.732 0.598
I 0.070 0.733 0.572
I 0.756 0.053 0.506
I 0.053 0.409 0.599
I 0.250 0.922 0.445
I 0.925 0.595 0.364
I 0.265 0.265 0.366
I 0.723 0.387 0.636
Bi has 6 I at 2.91–3.33 Å; Sb has 5 I at 2.75–3.21 Å; W has 6 I at 2.58–3.03 Å; I–I contacts of 2.74–2.99 Å.
Volume 40.07 Å³/atom. Energy +3.2 meV/atom.

S39, with 39 atoms in the cell that was calculated:
P1; a 11.275, b 11.346, c 14.310, α 100.4, β 90.5, γ 118.7
Bi 0.827 0.316 0.997
Bi 0.514 0.898 0.998
Bi 0.244 0.442 0.978
Sb 0.697 0.620 0.981
W 0.103 0.285 0.459
W 0.442 0.967 0.524
W 0.621 0.457 0.460
I 0.148 0.997 0.883
I 0.063 0.443 0.608
I 0.452 0.402 0.854
I 0.489 0.458 0.309
I 0.938 0.840 0.133
I 0.056 0.108 0.574
I 0.725 0.809 0.866
I 0.880 0.547 0.880
I 0.066 0.814 0.710
I 0.506 0.682 0.118
I 0.360 0.973 0.127
I 0.661 0.404 0.114
I 0.834 0.799 0.315
I 0.001 0.249 0.839
I 0.223 0.229 0.077
I 0.279 0.676 0.862
I 0.804 0.119 0.117
I 0.565 0.090 0.864
I 0.087 0.536 0.121
I 0.187 0.852 0.437
I 0.517 0.180 0.403
I 0.180 0.145 0.332
I 0.193 0.496 0.373
I 0.710 0.466 0.634
I 0.704 0.110 0.599
I 0.733 0.744 0.504
I 0.387 0.426 0.556
I 0.390 0.775 0.616
I 0.845 0.492 0.385
I 0.506 0.855 0.366
I 0.856 0.167 0.383
I 0.387 0.129 0.648
Bi has 5 or 6 I at 2.84–3.25 Å; Sb has 6 I at 2.84–3.24 Å; W has 6 I at 2.57–3.02 Å; I–I contacts of 2.74–2.99 Å.
Volume 40.27 Å³/atom. Energy +3.2 meV/atom.

S40, with 39 atoms in the cell that was calculated:
P1; a 7.608, b 14.205, c 16.835, α 108.3, β 95.4, γ 102.5
Bi 0.626 0.507 0.541
Bi 0.396 0.813 0.994
Bi 0.845 0.789 0.854
Sb 0.108 0.489 0.400
W 0.760 0.302 0.852
W 0.843 0.138 0.810
W 0.084 0.300 0.854
I 0.468 0.657 0.820
I 0.262 0.918 0.885
I 0.071 0.865 0.617
I 0.122 0.164 0.936
I 0.410 0.365 0.376
I 0.084 0.158 0.699
I 0.787 0.915 0.500
I 0.470 0.406 0.883
I 0.060 0.003 0.335
I 0.386 0.631 0.304
I 0.994 0.682 0.966
I 0.790 0.814 0.203
I 0.463 0.373 0.129
I 0.781 0.949 0.018
I 0.291 0.910 0.506
I 0.000 0.421 0.002
I 0.124 0.704 0.240
I 0.537 0.649 0.077
I 0.939 0.376 0.496
I 0.967 0.152 0.276
I 0.585 0.160 0.695
I 0.452 0.385 0.632
I 0.946 0.646 0.702
I 0.852 0.612 0.410
I 0.958 0.415 0.768
I 0.631 0.169 0.934
I 0.923 0.342 0.235
I 0.414 0.180 0.140
I 0.350 0.953 0.156
I 0.564 0.969 0.392
I 0.389 0.650 0.566
I 0.713 0.918 0.748
Bi has 6 I at 2.86–3.42 Å; Sb has 5 I at 2.82–3.22 Å; W has 5 I at 2.73–2.91 Å; I–I contacts of 2.72–3.12 Å; W–W contacts of 2.45–2.47 Å.
Volume 42.57 Å³/atom. Energy +3.3 meV/atom.

S41, with 39 atoms in the cell that was calculated:
P1; a 11.493, b 11.571, c 13.688, α 91.1, β 101.0, γ 119.5
Bi 0.816 0.188 0.991
Bi 0.691 0.490 0.983
Bi 0.500 0.757 0.958
Sb 0.235 0.302 0.975
W 0.135 0.419 0.475
W 0.465 0.082 0.453
W 0.791 0.749 0.496
I 0.150 0.834 0.835
I 0.883 0.284 0.356
I 0.374 0.251 0.844
I 0.546 0.632 0.382
I 0.942 0.681 0.115
I 0.211 0.291 0.359
I 0.686 0.699 0.853
I 0.814 0.400 0.845
I 0.068 0.894 0.631
I 0.520 0.552 0.113
I 0.295 0.823 0.032
I 0.644 0.245 0.101
I 0.899 0.963 0.401
I 0.972 0.111 0.852
I 0.235 0.123 0.104
I 0.253 0.540 0.825
I 0.787 0.973 0.119
I 0.549 0.970 0.826
I 0.083 0.399 0.113
I 0.210 0.960 0.332
I 0.546 0.292 0.348
I 0.390 0.552 0.591
I 0.057 0.550 0.586
I 0.741 0.559 0.614
I 0.718 0.195 0.571
I 0.728 0.879 0.619
I 0.073 0.236 0.601
I 0.384 0.875 0.555
I 0.888 0.638 0.387
I 0.536 0.961 0.322
I 0.204 0.617 0.355
I 0.394 0.210 0.573
Bi has 5 or 6 I at 2.84–3.30 Å; Sb has 4 I at 2.74–3.28 Å (uncounted ones from 3.32); W has 6 I at 2.58–2.96 Å; I–I contacts of 2.92–2.98 Å.
Volume 39.52 Å³/atom. Energy +3.4 meV/atom.

S42, with 39 atoms in the cell that was calculated:
P1; a 7.526, b 14.389, c 16.516, α 106.8, β 93.5, γ 104.0
Bi 0.151 0.452 0.394
Bi 0.684 0.500 0.543
Bi 0.399 0.812 0.983
Sb 0.870 0.798 0.850
W 0.796 0.311 0.866
W 0.876 0.150 0.824
W 0.123 0.309 0.866
I 0.973 0.665 0.695
I 0.799 0.941 0.015
I 0.861 0.814 0.534
I 0.149 0.174 0.952
I 0.455 0.329 0.392
I 0.124 0.170 0.710
I 0.668 0.990 0.493
I 0.513 0.416 0.897
I 0.057 0.930 0.345
I 0.365 0.554 0.253
I 0.264 0.926 0.874
I 0.778 0.793 0.206
I 0.511 0.357 0.150
I 0.988 0.683 0.956
I 0.230 0.896 0.557
I 0.032 0.426 0.014
I 0.283 0.736 0.302
I 0.493 0.661 0.068
I 0.982 0.373 0.524
I 0.998 0.102 0.298
I 0.625 0.176 0.710
I 0.500 0.406 0.656
I 0.740 0.936 0.760
I 0.876 0.559 0.376
I 0.007 0.426 0.779
I 0.655 0.177 0.950
I 0.943 0.268 0.242
I 0.416 0.154 0.150
I 0.337 0.940 0.154
I 0.527 0.131 0.453
I 0.426 0.634 0.537
I 0.483 0.670 0.815
Bi has 5 or 6 I at 2.84–3.38 Å (uncounted ones from 3.41); Sb has 6 I at 2.96–3.09 Å; W has 5 I at 2.74–2.90 Å; I–I contacts of 2.70–3.02 Å; W–W contacts of 2.45–2.47 Å.
Volume 42.19 Å³/atom. Energy +3.4 meV/atom.

S107, with 39 atoms in the cell that was calculated:
P1; a 7.633, b 14.315, c 17.318, α 65.7, β 86.1, γ 75.5
Bi 0.004 0.886 0.616
Bi 0.634 0.800 0.999
Bi 0.108 0.908 0.861
Sb 0.705 0.106 0.397
W 0.534 0.406 0.869
W 0.762 0.282 0.828
W 0.857 0.408 0.868
I 0.841 0.807 0.815
I 0.392 0.016 0.875
I 0.296 0.204 0.622
I 0.034 0.198 0.950
I 0.753 0.542 0.464
I 0.966 0.406 0.714
I 0.167 0.935 0.452
I 0.106 0.668 0.655
I 0.212 0.654 0.345
I 0.782 0.332 0.259
I 0.357 0.693 0.968
I 0.053 0.618 0.221
I 0.194 0.246 0.136
I 0.917 0.911 0.021
I 0.263 0.404 0.504
I 0.157 0.482 0.903
I 0.449 0.471 0.227
I 0.897 0.584 0.079
I 0.321 0.906 0.701
I 0.871 0.859 0.297
I 0.470 0.401 0.716
I 0.680 0.395 0.016
I 0.813 0.161 0.520
I 0.346 0.202 0.386
I 0.616 0.599 0.781
I 0.542 0.194 0.956
I 0.571 0.024 0.250
I 0.061 0.071 0.205
I 0.474 0.810 0.149
I 0.487 0.701 0.473
I 0.654 0.907 0.521
I 0.837 0.125 0.759
Bi has 4 to 6 I at 2.82–3.14 Å; Sb has 3 I at 2.72–2.87 Å; W has 5 I at 2.73–2.94 Å; I–I contacts of 2.70–3.20 Å; W–W contacts of 2.46–2.47 Å.
Volume 42.79 Å³/atom. Energy +5.5 meV/atom.
By those neighbours, the Bi polyhedra share corners and edges with one another and form chains; no two Sb share an anion; the W polyhedra share corners and edges with one another and form chains. All the bonds between cations and anions together form isolated groups and chains.

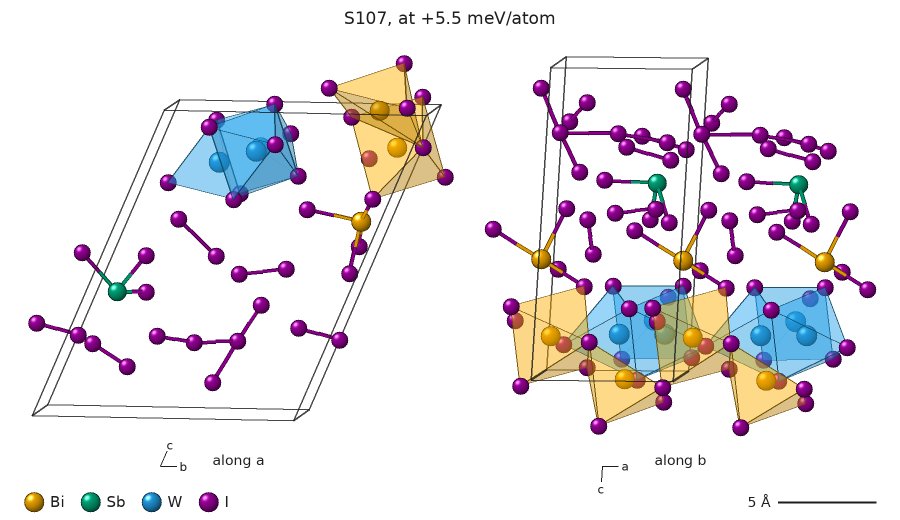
S107, at +5.5 meV/atom, seen along a (left) and along b (right), with its conventional cell outlined. Polyhedra are drawn round Bi and W where four to nine neighbours enclose it.

The lowest state's formation energy from the elements is -0.162 eV per atom. It lies at +49.6 meV/atom against the lowest mixture of the competing phases that were tried. At 0 K in this potential, Bi3SbW3I32 is unstable against decomposition into SbI3, BiI3, W3I7 and I2.
